# Thermoelectric transport: Cs2SrRhCl7, polymorph F1

The bands are VASP's, in r²SCAN, with a Hubbard U where the polymorph has one.

The nominal charges in Cs2SrRhCl7 are Cs +1, Sr +2, Rh +3 and Cl -1.

## Thermoelectric transport in Cs2SrRhCl7 (F1)

The values are those of state F1-1, which stands for the polymorph. The bands, and any rates of scattering, are those of the calculation of the carriers.

### From the bands alone

The Seebeck coefficient S is the mean entropy that a carrier takes with it, over its charge. It depends on how the time between collisions changes with energy, and not on its size, so with few carriers, all of one kind, the bands nearly settle it. Rigid bands are filled to each doping. Two simple models show how much it hangs on the scattering: one time for all carriers, and a rate in proportion to the density of states, as sound waves give. σ/τ is the conductivity for each second of that one time. A mean S is tr(σS)/tr σ, in which each direction counts by its conductivity, so off-diagonal terms can put it outside the three entries shown. The second model's rate can turn the sign of S, which is that model's doing and no prediction. Where heat excites about as many carriers as the doping gives, electrons and holes cancel in S, which then hangs on the gap and on the ratio of their times.

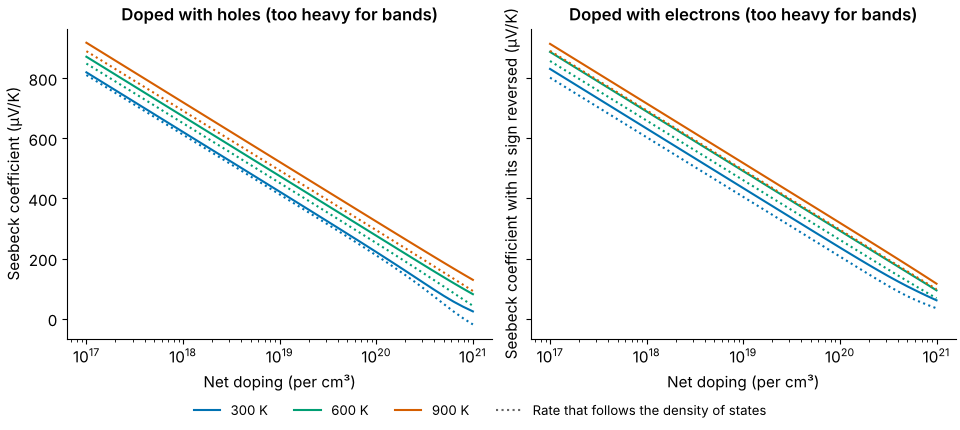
The Seebeck coefficient of Cs2SrRhCl7 (F1) from its bands alone, for grains side by side. Solid lines give every carrier the same time between collisions, and dotted ones a rate of scattering in proportion to the density of states. Where the carriers are too heavy for bands, the values are only formal.

With holes, which are too heavy for band transport, so that these are formal values, BoltzTraP2's sums give the following, with S in μV/K:

| T (K) | Net doping per cm³ | Fermi level into the band (eV) | S xx | S yy | S zz | Mean S | Mean S in the second model | σ/τ (S/(m s)) |
| --- | --- | --- | --- | --- | --- | --- | --- | --- |
| 300 | 10¹⁷ | −0.197 | +805 | +1002 | +830 | +820 | +811 | 7.50×10¹⁴ |
| 300 | 3×10¹⁷ | −0.169 | +711 | +910 | +736 | +725 | +716 | 2.25×10¹⁵ |
| 300 | 10¹⁸ | −0.137 | +607 | +808 | +632 | +621 | +612 | 7.50×10¹⁵ |
| 300 | 3×10¹⁸ | −0.109 | +512 | +715 | +537 | +527 | +517 | 2.25×10¹⁶ |
| 300 | 10¹⁹ | −0.077 | +408 | +614 | +433 | +423 | +413 | 7.49×10¹⁶ |
| 300 | 3×10¹⁹ | −0.048 | +312 | +529 | +338 | +327 | +318 | 2.25×10¹⁷ |
| 300 | 10²⁰ | −0.012 | +205 | +459 | +233 | +222 | +211 | 7.45×10¹⁷ |
| 300 | 3×10²⁰ | +0.030 | +103 | +457 | +134 | +122 | +104 | 2.15×10¹⁸ |
| 300 | 10²¹ | +0.104 | −5 | +350 | +36 | +24 | −19 | 4.54×10¹⁸ |
| 600 | 10¹⁷ | −0.444 | +853 | +1109 | +881 | +872 | +849 | 4.71×10¹⁴ |
| 600 | 3×10¹⁷ | −0.387 | +759 | +1014 | +787 | +777 | +754 | 1.41×10¹⁵ |
| 600 | 10¹⁸ | −0.325 | +655 | +910 | +683 | +673 | +650 | 4.71×10¹⁵ |
| 600 | 3×10¹⁸ | −0.268 | +560 | +816 | +588 | +579 | +556 | 1.41×10¹⁶ |
| 600 | 10¹⁹ | −0.205 | +457 | +712 | +484 | +475 | +452 | 4.69×10¹⁶ |
| 600 | 3×10¹⁹ | −0.148 | +362 | +616 | +390 | +380 | +357 | 1.40×10¹⁷ |
| 600 | 10²⁰ | −0.083 | +257 | +510 | +286 | +276 | +252 | 4.51×10¹⁷ |
| 600 | 3×10²⁰ | −0.019 | +162 | +407 | +191 | +181 | +154 | 1.23×10¹⁸ |
| 600 | 10²¹ | +0.062 | +59 | +278 | +90 | +82 | +43 | 2.90×10¹⁸ |
| 900 | 10¹⁷ | −0.724 | +903 | +1070 | +925 | +918 | +890 | 2.64×10¹⁴ |
| 900 | 3×10¹⁷ | −0.639 | +808 | +976 | +830 | +824 | +795 | 7.91×10¹⁴ |
| 900 | 10¹⁸ | −0.545 | +705 | +872 | +726 | +720 | +692 | 2.64×10¹⁵ |
| 900 | 3×10¹⁸ | −0.460 | +610 | +777 | +631 | +625 | +597 | 7.91×10¹⁵ |
| 900 | 10¹⁹ | −0.367 | +506 | +673 | +528 | +522 | +493 | 2.63×10¹⁶ |
| 900 | 3×10¹⁹ | −0.281 | +412 | +578 | +433 | +427 | +399 | 7.83×10¹⁶ |
| 900 | 10²⁰ | −0.186 | +308 | +473 | +329 | +323 | +294 | 2.55×10¹⁷ |
| 900 | 3×10²⁰ | −0.097 | +214 | +375 | +235 | +229 | +199 | 7.11×10¹⁷ |
| 900 | 10²¹ | +0.008 | +115 | +261 | +134 | +129 | +92 | 1.86×10¹⁸ |

With four different tenths of the k-points left out of the fit, the mean S at 300 K and 10¹⁹ holes per cm³ is +423.0, +421.7, +421.7 and +422.5.

With electrons, which are too heavy for band transport, so that these are formal values, BoltzTraP2's sums give the following, with S in μV/K:

| T (K) | Net doping per cm³ | Fermi level into the band (eV) | S xx | S yy | S zz | Mean S | Mean S in the second model | σ/τ (S/(m s)) |
| --- | --- | --- | --- | --- | --- | --- | --- | --- |
| 300 | 10¹⁷ | −0.193 | −835 | −743 | −816 | −831 | −802 | 9.23×10¹⁴ |
| 300 | 3×10¹⁷ | −0.165 | −741 | −649 | −721 | −736 | −707 | 2.77×10¹⁵ |
| 300 | 10¹⁸ | −0.134 | −637 | −545 | −618 | −633 | −604 | 9.23×10¹⁵ |
| 300 | 3×10¹⁸ | −0.105 | −542 | −450 | −523 | −538 | −509 | 2.77×10¹⁶ |
| 300 | 10¹⁹ | −0.073 | −439 | −347 | −419 | −434 | −405 | 9.23×10¹⁶ |
| 300 | 3×10¹⁹ | −0.044 | −344 | −255 | −325 | −340 | −311 | 2.77×10¹⁷ |
| 300 | 10²⁰ | −0.008 | −241 | −161 | −222 | −237 | −207 | 9.19×10¹⁷ |
| 300 | 3×10²⁰ | +0.033 | −148 | −117 | −136 | −146 | −113 | 2.69×10¹⁸ |
| 300 | 10²¹ | +0.105 | −51 | −147 | −107 | −61 | −34 | 7.53×10¹⁸ |
| 600 | 10¹⁷ | −0.434 | −882 | −927 | −911 | −888 | −857 | 7.58×10¹⁴ |
| 600 | 3×10¹⁷ | −0.378 | −787 | −832 | −816 | −793 | −763 | 2.27×10¹⁵ |
| 600 | 10¹⁸ | −0.315 | −683 | −728 | −713 | −689 | −659 | 7.58×10¹⁵ |
| 600 | 3×10¹⁸ | −0.258 | −588 | −634 | −618 | −595 | −565 | 2.27×10¹⁶ |
| 600 | 10¹⁹ | −0.196 | −485 | −531 | −515 | −491 | −461 | 7.57×10¹⁶ |
| 600 | 3×10¹⁹ | −0.138 | −390 | −439 | −421 | −396 | −366 | 2.26×10¹⁷ |
| 600 | 10²⁰ | −0.073 | −285 | −344 | −319 | −293 | −262 | 7.43×10¹⁷ |
| 600 | 3×10²⁰ | −0.007 | −189 | −271 | −231 | −198 | −168 | 2.13×10¹⁸ |
| 600 | 10²¹ | +0.086 | −78 | −198 | −142 | −94 | −68 | 5.93×10¹⁸ |
| 900 | 10¹⁷ | −0.696 | −903 | −992 | −950 | −914 | −891 | 5.82×10¹⁴ |
| 900 | 3×10¹⁷ | −0.611 | −808 | −898 | −856 | −820 | −797 | 1.74×10¹⁵ |
| 900 | 10¹⁸ | −0.518 | −704 | −794 | −752 | −716 | −693 | 5.81×10¹⁵ |
| 900 | 3×10¹⁸ | −0.433 | −610 | −699 | −657 | −621 | −598 | 1.74×10¹⁶ |
| 900 | 10¹⁹ | −0.339 | −506 | −596 | −554 | −518 | −495 | 5.80×10¹⁶ |
| 900 | 3×10¹⁹ | −0.253 | −411 | −502 | −459 | −423 | −400 | 1.73×10¹⁷ |
| 900 | 10²⁰ | −0.157 | −306 | −400 | −356 | −319 | −296 | 5.69×10¹⁷ |
| 900 | 3×10²⁰ | −0.064 | −210 | −309 | −262 | −223 | −201 | 1.63×10¹⁸ |
| 900 | 10²¹ | +0.054 | −98 | −208 | −160 | −116 | −98 | 4.56×10¹⁸ |

With four different tenths of the k-points left out of the fit, the mean S at 300 K and 10¹⁹ electrons per cm³ is −434.1, −434.3, −430.1 and −434.1.

### Limits

The error bar on a Seebeck coefficient from the bands alone is its largest change when a tenth of the k-points is left out of the fit. That covers the sampling alone, and not the functional or the model. Two of the holes' bands meet within 0.1 eV of the edge. The series rounds such a crossing, which can move the mass by more than its error bar. Two of the electrons' bands meet within 0.1 eV of the edge. The series rounds such a crossing, which can move the mass by more than its error bar. Spin–orbit coupling is left out of F1-1, though heavy elements make up much of a band edge in the run that relaxed the cell, so that side's mass is uncertain. No power factor is given for holes. The holes' conductivity mass is over 3 electron masses, so they would go only about an atomic spacing between collisions, and band transport doesn't describe them. No power factor is given for electrons. The electrons' conductivity mass is over 3 electron masses, so they would go only about an atomic spacing between collisions, and band transport doesn't describe them. The holes are so heavy that they may hop, and the Seebeck coefficient of a band then doesn't apply. The electrons are so heavy that they may hop, and the Seebeck coefficient of a band then doesn't apply. The bands are taken as rigid, and as they are at 0 K. Whether the crystal can be doped so far, or survives these temperatures, isn't decided here.
